# Adsorption of small molecules: KGdAl8O14, polymorph F1

The nominal charges in KGdAl8O14 are K +1, Gd +3, Al +3 and O -2.

## Set-up

The slabs are cut from polymorph F1, in its state F1-1, as DFT left it. Its indices are those of the surface energies.

The adsorption energy is E = E_both − E_slab − E_molecule, which is negative where the molecule binds. It bears on how the crystal takes to air, and on its use as a sensor or a catalyst.

The face is (0 −1 0), on its best cut. It is the upper side of the (010) slab, whose other side differs and isn't searched. It is in a slab of 96 atoms whose surface cell is 9.69 by 8.39 Å at 90.1°, with one molecule in it. The sites are searched in PET-MAD, an open machine-learned potential trained on r²SCAN, with the D3 dispersion correction added. In each try the molecule is turned at random, lowered at a random place until it touches, and relaxed together with 20 of the slab's atoms. Those over 4 Å under the top are held. So are the magnetic atoms and their nearest neighbours, out to 1.15 times each one's shortest distance, where PET-OMat had relaxed them, since PET-MAD has no spin. Any binding to them is therefore unsure, in either direction. Water is also started split, as OH and H. A molecule counts as split if its own bonds have changed. After each try the molecule is taken away and the face relaxed again. If that lies over 0.05 eV under the clean face, the molecule has also set off a change of the face, and E_slab is the changed face's energy. A try doesn't count if it gains over 6 eV, if it only swaps an H with the slab, or if the molecule or a piece of it ends over 4.5 Å from the slab.

## The search

PET-MAD returned −780.8260 eV for the clean slab, and the following for the molecules alone.

| Molecule | Energy (eV) | Bonds (Å) |
| --- | --- | --- |
| H₂O | −15.3019 | O–H 0.96, O–H 0.96 |
| CO₂ | −24.7570 | C–O 1.16, C–O 1.16 |
| CO | −16.0395 | O–C 1.13 |
| NH₃ | −20.7768 | N–H 1.01, N–H 1.01, N–H 1.01 |

### H₂O

The contacts are the shortest distance from each of the molecule's elements to the slab, and name the molecule's atom first. The height is its mean above the face's outermost atom.

| Started | Ended | Energy (eV) | E_slab (eV) | Adsorption energy (eV) | Its bonds (Å) | Closest contacts (Å) | Height (Å) | Face's largest move (Å) | Counts |
| --- | --- | --- | --- | --- | --- | --- | --- | --- | --- |
| whole | whole | −797.4163 | −780.8260 | −1.288 | O–H 0.96, O–H 1.06 | H–O 1.43, O–Gd 2.39 | 1.63 | 0.18 | yes |
| whole | whole | −797.3865 | −780.8260 | −1.259 | O–H 0.96, O–H 1.06 | H–O 1.41, O–Gd 2.38 | 1.63 | 0.27 | yes |
| split | whole | −797.1893 | −780.8260 | −1.061 | O–H 0.96, O–H 1.04 | H–O 1.48, O–O 2.43 | 1.84 | 0.07 | yes |
| split | whole | −797.1890 | −780.8260 | −1.061 | O–H 0.96, O–H 1.04 | H–O 1.48, O–O 2.42 | 1.85 | 0.09 | yes |
| whole | whole | −797.1885 | −780.8260 | −1.061 | O–H 0.96, O–H 1.04 | H–O 1.48, O–O 2.42 | 1.85 | 0.12 | yes |
| split | split | −797.1616 | −780.8260 | −1.034 | O–H 0.96 | H–O 0.99, O–Gd 2.18 | 1.28 | 0.45 | yes |
| split | split | −797.1606 | −780.8260 | −1.033 | O–H 0.96 | H–O 1.00, O–Gd 2.19 | 1.28 | 0.32 | yes |
| whole | whole | −797.0158 | −780.8260 | −0.888 | O–H 0.96, O–H 1.00 | H–O 1.69, O–Gd 2.49 | 1.98 | 0.12 | yes |
| whole | whole | −797.0043 | −780.8260 | −0.876 | O–H 0.96, O–H 1.00 | H–O 1.73, O–Gd 2.48 | 2.06 | 0.09 | yes |
| split | whole | −797.0034 | −780.8260 | −0.875 | O–H 0.96, O–H 0.99 | H–O 1.78, O–Gd 2.48 | 2.08 | 0.16 | yes |
| whole | whole | −796.8439 | −780.8260 | −0.716 | O–H 0.96, O–H 1.02 | H–O 1.55, O–O 2.54 | 1.74 | 0.32 | yes |
| split | whole | −796.8433 | −780.8260 | −0.715 | O–H 0.96, O–H 1.02 | H–O 1.55, O–O 2.54 | 1.73 | 0.33 | yes |
| whole | whole | −796.8428 | −780.8260 | −0.715 | O–H 0.96, O–H 1.02 | H–O 1.55, O–O 2.54 | 1.72 | 0.34 | yes |
| split | split | −796.7377 | −780.8260 | −0.610 | O–H 0.96 | H–O 1.02, O–Gd 2.22 | 1.62 | 0.46 | yes |
| whole | whole | −796.6742 | −780.8260 | −0.546 | O–H 0.99, O–H 1.00 | H–O 1.62, O–O 2.60 | 1.04 | 0.16 | yes |
| split | whole | −796.6724 | −780.8260 | −0.544 | O–H 0.96, O–H 1.01 | H–O 1.55, O–O 2.55 | 1.95 | 0.28 | yes |
| whole | whole | −796.5549 | −780.8260 | −0.427 | O–H 0.96, O–H 0.96 | O–K 2.78, H–K 3.40 | 3.05 | 0.10 | yes |
| whole | whole | −796.5536 | −780.8260 | −0.426 | O–H 0.96, O–H 0.96 | O–K 2.78, H–K 3.38 | 3.05 | 0.12 | yes |
| whole | whole | −796.5164 | −780.8260 | −0.389 | O–H 0.96, O–H 0.96 | O–K 2.73, H–K 3.32 | 2.91 | 0.06 | yes |
| whole | whole | −796.5095 | −780.8260 | −0.382 | O–H 0.96, O–H 0.96 | O–K 2.77, H–K 3.41 | 3.13 | 0.11 | yes |
| whole | whole | −796.5063 | −780.8260 | −0.378 | O–H 0.96, O–H 0.96 | O–K 2.79, H–K 3.42 | 3.14 | 0.12 | yes |
| whole | whole | −796.4673 | −780.8260 | −0.339 | O–H 0.96, O–H 0.96 | O–K 2.79, H–O 3.06 | 2.82 | 0.14 | yes |
| split | split | −795.9061 | −780.8260 | 0.222 | O–H 0.98 | H–O 0.96, O–Gd 2.11 | −0.19 | 0.94 | yes |
| split | split | −792.5602 | −780.8260 | 3.568 | O–H 0.97 | O–Gd 2.17, H–O 2.28 | 0.77 | 2.49 | yes, though still falling |
| split | split | −791.2261 | −780.8260 | 4.902 | O–H 1.06 | H–K 2.77, O–K 2.78 | 2.14 | 0.44 | yes, though still falling |
| split | split | −791.1575 | −780.8260 | 4.970 | O–H 0.99 | O–O 2.28, H–O 2.30 | 1.42 | 0.46 | yes, though still falling |
| split | split | −790.8669 | −780.8260 | 5.261 | O–H 0.96 | H–K 2.46, O–K 2.59 | 1.77 | 0.29 | yes, though still falling |
| split | split | −790.8142 | −780.8260 | 5.314 | O–H 0.97 | H–K 2.40, O–K 2.58 | 1.48 | 0.58 | yes, though still falling |

### CO₂

| Started | Ended | Energy (eV) | E_slab (eV) | Adsorption energy (eV) | Its bonds (Å) | Closest contacts (Å) | Height (Å) | Face's largest move (Å) | Counts |
| --- | --- | --- | --- | --- | --- | --- | --- | --- | --- |
| whole | whole | −807.0781 | −780.8260 | −1.495 | C–O 1.22, C–O 1.26 | C–O 1.41, O–O 2.19 | 1.01 | 0.46 | yes |
| whole | whole | −807.0781 | −780.8260 | −1.495 | C–O 1.22, C–O 1.26 | C–O 1.41, O–O 2.19 | 1.02 | 0.45 | yes |
| whole | whole | −806.7301 | −780.8260 | −1.147 | C–O 1.22, C–O 1.26 | C–O 1.43, O–O 2.20 | 1.35 | 0.64 | yes |
| whole | whole | −806.7299 | −780.8260 | −1.147 | C–O 1.22, C–O 1.26 | C–O 1.43, O–O 2.20 | 1.35 | 0.63 | yes |
| whole | whole | −806.7290 | −780.8260 | −1.146 | C–O 1.22, C–O 1.26 | C–O 1.43, O–O 2.20 | 1.35 | 0.63 | yes |
| whole | whole | −806.2795 | −780.8260 | −0.696 | C–O 1.16, C–O 1.16 | O–Gd 2.64, C–O 2.81 | 1.96 | 0.22 | yes |
| whole | whole | −806.2794 | −780.8260 | −0.696 | C–O 1.16, C–O 1.16 | O–Gd 2.64, C–O 2.81 | 1.97 | 0.21 | yes |
| whole | whole | −806.2786 | −780.8260 | −0.696 | C–O 1.16, C–O 1.16 | O–Gd 2.64, C–O 2.81 | 1.94 | 0.27 | yes |
| whole | whole | −806.1706 | −780.8260 | −0.588 | C–O 1.15, C–O 1.16 | O–Gd 2.64, C–O 3.08 | 2.72 | 0.19 | yes |
| whole | whole | −806.0549 | −780.8260 | −0.472 | C–O 1.16, C–O 1.16 | O–K 2.98, C–O 3.41 | 2.67 | 0.07 | yes |
| whole | whole | −806.0547 | −780.8260 | −0.472 | C–O 1.16, C–O 1.17 | O–K 2.89, C–K 3.83 | 3.51 | 0.09 | yes |
| whole | whole | −806.0342 | −780.8260 | −0.451 | C–O 1.15, C–O 1.16 | O–Gd 2.66, C–O 2.69 | 2.18 | 0.10 | yes |
| whole | whole | −806.0068 | −780.8260 | −0.424 | C–O 1.16, C–O 1.16 | O–K 2.89, C–K 3.83 | 3.51 | 0.06 | yes |
| whole | whole | −805.9994 | −780.8260 | −0.416 | C–O 1.16, C–O 1.17 | O–K 2.84, C–K 3.81 | 3.71 | 0.04 | yes |

### CO

| Started | Ended | Energy (eV) | E_slab (eV) | Adsorption energy (eV) | Its bonds (Å) | Closest contacts (Å) | Height (Å) | Face's largest move (Å) | Counts |
| --- | --- | --- | --- | --- | --- | --- | --- | --- | --- |
| whole | whole | −797.3028 | −780.8260 | −0.437 | O–C 1.13 | O–Gd 2.59, C–Gd 3.72 | 2.65 | 0.03 | yes |
| whole | whole | −797.2288 | −780.8260 | −0.363 | O–C 1.13 | O–Gd 2.72, C–O 2.78 | 1.69 | 0.06 | yes |
| whole | whole | −797.2267 | −780.8260 | −0.361 | O–C 1.13 | C–Gd 2.63, O–Gd 3.75 | 2.68 | 0.05 | yes |
| whole | whole | −797.2064 | −780.8260 | −0.341 | O–C 1.13 | C–Gd 2.63, O–O 3.28 | 2.53 | 0.04 | yes |
| whole | whole | −797.1863 | −780.8260 | −0.321 | O–C 1.13 | C–O 2.61, O–O 3.08 | 2.34 | 0.04 | yes |
| whole | whole | −797.1408 | −780.8260 | −0.275 | O–C 1.14 | C–O 2.53, O–Gd 2.72 | 2.25 | 0.06 | yes |
| whole | whole | −797.1128 | −780.8260 | −0.247 | O–C 1.12 | C–K 3.15, O–O 4.22 | 3.35 | 0.03 | yes |
| whole | whole | −797.1097 | −780.8260 | −0.244 | O–C 1.14 | C–O 2.56, O–Gd 2.73 | 2.26 | 0.10 | yes |
| whole | whole | −797.0614 | −780.8260 | −0.196 | O–C 1.13 | C–K 3.09, O–K 4.10 | 3.48 | 0.10 | yes |
| whole | whole | −797.0274 | −780.8260 | −0.162 | O–C 1.13 | O–K 2.91, C–K 4.01 | 3.21 | 0.04 | yes |
| whole | whole | −797.0207 | −780.8260 | −0.155 | O–C 1.13 | O–K 2.91, C–K 4.03 | 3.32 | 0.04 | yes |
| whole | whole | −797.0074 | −780.8260 | −0.142 | O–C 1.13 | C–K 3.10, O–K 4.11 | 3.16 | 0.03 | yes |
| whole | whole | −796.9847 | −780.8260 | −0.119 | O–C 1.13 | C–K 3.11, O–K 4.16 | 3.20 | 0.06 | yes |
| whole | whole | −796.8274 | −780.8260 | 0.038 | O–C 1.14 | O–K 3.27, C–K 3.95 | 3.37 | 0.10 | yes, though still falling |

### NH₃

| Started | Ended | Energy (eV) | E_slab (eV) | Adsorption energy (eV) | Its bonds (Å) | Closest contacts (Å) | Height (Å) | Face's largest move (Å) | Counts |
| --- | --- | --- | --- | --- | --- | --- | --- | --- | --- |
| whole | whole | −802.6111 | −780.8260 | −1.008 | N–H 1.01, N–H 1.01, N–H 1.04 | H–O 1.79, N–Gd 2.54 | 1.96 | 0.12 | yes |
| whole | whole | −802.6097 | −780.8260 | −1.007 | N–H 1.01, N–H 1.01, N–H 1.04 | H–O 1.77, N–Gd 2.53 | 1.91 | 0.13 | yes |
| whole | whole | −802.5719 | −780.8260 | −0.969 | N–H 1.01, N–H 1.01, N–H 1.01 | N–Gd 2.57, H–O 2.68 | 2.33 | 0.06 | yes |
| whole | whole | −802.5701 | −780.8260 | −0.967 | N–H 1.01, N–H 1.01, N–H 1.01 | N–Gd 2.57, H–O 2.75 | 2.43 | 0.06 | yes |
| whole | whole | −802.5685 | −780.8260 | −0.966 | N–H 1.01, N–H 1.01, N–H 1.01 | N–Gd 2.58, H–O 2.76 | 2.43 | 0.06 | yes |
| whole | whole | −802.0678 | −780.8260 | −0.465 | N–H 1.01, N–H 1.01, N–H 1.04 | H–O 1.77, N–O 2.79 | 1.95 | 0.26 | yes |
| whole | whole | −801.9634 | −780.8260 | −0.361 | N–H 1.01, N–H 1.01, N–H 1.01 | N–K 2.88, H–K 3.37 | 3.09 | 0.09 | yes |
| whole | whole | −801.9617 | −780.8260 | −0.359 | N–H 1.01, N–H 1.01, N–H 1.01 | N–K 2.94, H–K 3.40 | 3.07 | 0.13 | yes |
| whole | whole | −801.9579 | −780.8260 | −0.355 | N–H 1.01, N–H 1.01, N–H 1.03 | H–O 1.86, N–K 2.81 | 2.38 | 0.30 | yes |
| whole | whole | −801.9423 | −780.8260 | −0.340 | N–H 1.01, N–H 1.01, N–H 1.01 | N–K 2.93, H–K 3.41 | 3.22 | 0.11 | yes |
| whole | whole | −801.9342 | −780.8260 | −0.331 | N–H 1.01, N–H 1.02, N–H 1.03 | H–O 1.91, N–O 2.87 | 1.78 | 0.30 | yes |
| whole | whole | −801.9321 | −780.8260 | −0.329 | N–H 1.01, N–H 1.01, N–H 1.01 | N–K 2.92, H–K 3.20 | 2.99 | 0.10 | yes |
| whole | whole | −801.7210 | −780.8260 | −0.118 | N–H 1.01, N–H 1.01, N–H 1.01 | H–O 3.00, N–K 3.64 | 2.95 | 0.09 | yes |
| whole | whole | −801.6758 | −780.8260 | −0.073 | N–H 1.01, N–H 1.01, N–H 1.01 | H–K 3.43, N–K 3.74 | 3.48 | 0.11 | yes |

For the most strongly bound try, CO₂, E = −807.0781 − (−780.8260) − (−24.7570) = −1.495 eV. The whole search took 11 minutes on a machine with 60 CPU cores.

## Result

| Molecule | PET-MAD (eV) | Closest contacts (Å) |
| --- | --- | --- |
| CO₂ | −1.50 | C–O 1.41, O–O 2.19 |
| H₂O | −1.29 | H–O 1.43, O–Gd 2.39 |
| H₂O, split | −1.03 | H–O 0.99, O–Gd 2.18 |
| NH₃ | −1.01 | H–O 1.79, N–Gd 2.54 |
| CO | −0.44 | O–Gd 2.59, C–Gd 3.72 |

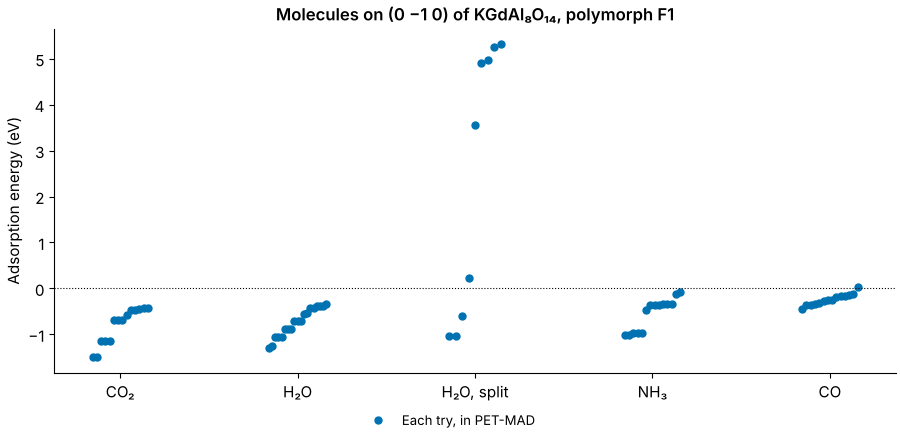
The adsorption energy at the end of each try that counts. Below zero the molecule is bound.

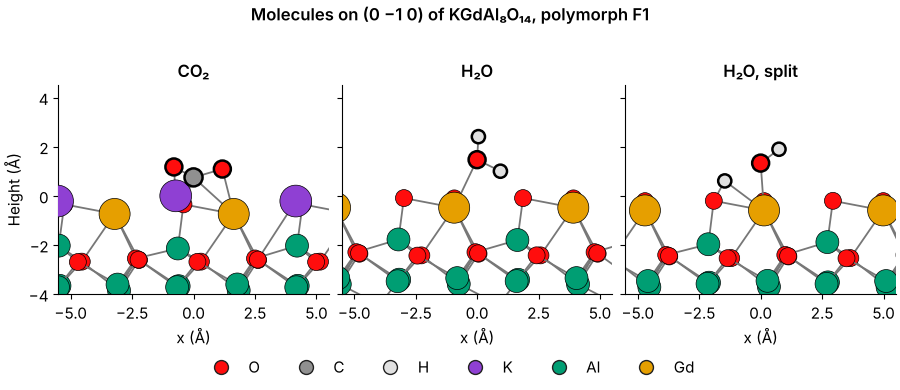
The geometries of the most strongly bound molecules in PET-MAD, seen along y, with a slice of the slab 7.2 Å deep. The molecule's atoms have heavy outlines and are drawn in front, and heights are from the face's outermost atom, which can lie outside the slice.

## Limits

These are static energies at 0 K for one molecule in each cell, with no zero-point energy or entropy. No barrier to splitting was calculated, and a search from random starts can miss the lowest site. Molecules with a spin, such as O₂, were left out, as PET-MAD has none. No try has a value in DFT, so these have no error bar.

## Warnings and later runs

These are from the report's output for this calculation, and apply here too.

PET-MAD usually overbinds CO₂. On other faces, DFT bound it more weakly in 95% of 257 checks, by a median of 0.15 eV, or 28%.
